# Thermal conductivity of the lattice: Y2Ta2Po, polymorph S1

The DFT runs are in VASP (r²SCAN+rVV10).

Y2Ta2Po is treated as an alloy, with no charges.

The potential here is PET-MAD (pet-mad-s v1.6.0), an open one that learned r²SCAN and covers these elements. It has no spin–orbit coupling, and no bar covers that. Po is given a mass of 208.98, and the heat and damage of radioactive decay are left out.

Phonons carry heat in two ways. Each mode travels as a particle until it is scattered, which gives κ = Σ c·v·v·τ/V from its heat capacity c, group velocity v and lifetime τ. Where branches lie closer together than their widths, heat also passes between them like a wave. That second part, the coherence, comes from the terms of the Green–Kubo formula that join two different branches at one wave vector, each weighted by a Lorentzian of their difference in frequency with the sum of their widths. It is negligible in simple crystals, but its share grows with temperature, and it can dominate in large or soft cells. Both need the modes' widths, and so the cubic part of the energy.

## Polymorph S1

The structure (10 atoms in the primitive cell) is at rest in the potential, and its harmonic constants come from a supercell of 190 atoms.

### How anharmonic it is

Six supercells were drawn at each temperature from the harmonic phonons' own distribution of displacements, with zero-point motion and without modes under 0.3 THz. The measure is the rms of the force that the harmonic constants miss, over the rms of the whole force. Perturbation theory is taken here to be rough where that passes 0.4.

| T (K) | All atoms | Y | Ta | Po |
| --- | --- | --- | --- | --- |
| 100 | 0.107 | 0.107 | 0.101 | 0.128 |
| 300 | 0.174 | 0.184 | 0.161 | 0.195 |
| 600 | 0.239 | 0.239 | 0.234 | 0.253 |

### Third-order force constants

Each atom of the primitive cell was moved by ±0.03 Å along each axis, together with each atom within 6.71 Å of it, in a supercell of 100 atoms. That took 16,200 supercells. From the force F on a third atom, Φ = −[F(+,+) − F(+,−) − F(−,+) + F(−,−)]/(4h²), where h is the step. The constants were kept for the 11,266 ordered sets of three atoms, the first in the primitive cell, that all lie within that range of one another. They should not depend on the order of the three, and averaging over the orders changed them by 0.64%. They should also sum to zero over any one atom, since moving the whole crystal costs nothing. The cut-off breaks that rule slightly, and restoring it changed them by 3.86%.

### Widths

A mode decays into two others, or merges with one, at a rate given by the golden rule, and its width is that rate over 2π. The sum runs over a mesh of 990 wave vectors, of which 496 are distinct, with tetrahedra for the conservation of energy. Natural isotopes add a width that doesn't depend on temperature. Widths here are full widths in THz, and a lifetime is τ = 1/(2π × width). These are the optical modes at Γ. The rule fails for a mode that is wider than its frequency, and overstates the isotopes' width in a flat branch.

| Mode | THz | Width at 100 K | 300 K | 600 K | From isotopes | Lifetime at 300 K (ps) |
| --- | --- | --- | --- | --- | --- | --- |
| 4 | 1.44 | 0.0076 | 0.0272 | 0.0554 | 0.0000 | 5.85 |
| 5 | 1.88 | 0.0085 | 0.0287 | 0.0580 | 0.0000 | 5.55 |
| 6 | 1.89 | 0.0082 | 0.0281 | 0.0569 | 0.0000 | 5.67 |
| 7 | 2.01 | 0.0105 | 0.0348 | 0.0704 | 0.0000 | 4.57 |
| 8 | 2.45 | 0.0062 | 0.0208 | 0.0420 | 0.0000 | 7.66 |
| 9 | 2.56 | 0.0102 | 0.0333 | 0.0672 | 0.0000 | 4.78 |
| 10 | 2.59 | 0.0096 | 0.0314 | 0.0633 | 0.0000 | 5.07 |
| 11 | 2.61 | 0.0070 | 0.0231 | 0.0466 | 0.0000 | 6.90 |
| 12 | 2.62 | 0.0060 | 0.0203 | 0.0412 | 0.0000 | 7.82 |
| 13 | 2.84 | 0.0128 | 0.0419 | 0.0846 | 0.0000 | 3.80 |
| 14 | 3.01 | 0.0153 | 0.0469 | 0.0940 | 0.0000 | 3.39 |
| 15 | 3.56 | 0.0147 | 0.0428 | 0.0853 | 0.0000 | 3.72 |
| 16 | 3.62 | 0.0082 | 0.0244 | 0.0488 | 0.0000 | 6.53 |
| 17 | 3.84 | 0.0221 | 0.0664 | 0.1328 | 0.0000 | 2.40 |
| 18 | 3.88 | 0.0062 | 0.0183 | 0.0366 | 0.0000 | 8.70 |
| 19 | 3.91 | 0.0141 | 0.0418 | 0.0835 | 0.0000 | 3.81 |
| 20 | 3.92 | 0.0242 | 0.0701 | 0.1397 | 0.0000 | 2.27 |
| 21 | 4.01 | 0.0166 | 0.0482 | 0.0961 | 0.0000 | 3.30 |
| 22 | 4.02 | 0.0117 | 0.0343 | 0.0683 | 0.0000 | 4.65 |
| 23 | 4.31 | 0.0211 | 0.0594 | 0.1181 | 0.0000 | 2.68 |
| 24 | 4.50 | 0.0234 | 0.0655 | 0.1301 | 0.0000 | 2.43 |
| 25 | 4.59 | 0.0172 | 0.0479 | 0.0951 | 0.0000 | 3.32 |
| 26 | 4.87 | 0.0401 | 0.1107 | 0.2196 | 0.0000 | 1.44 |
| 27 | 4.97 | 0.0320 | 0.0884 | 0.1754 | 0.0000 | 1.80 |
| 28 | 5.01 | 0.0153 | 0.0422 | 0.0838 | 0.0000 | 3.77 |
| 29 | 5.14 | 0.0227 | 0.0623 | 0.1234 | 0.0000 | 2.56 |
| 30 | 5.39 | 0.0450 | 0.1223 | 0.2421 | 0.0000 | 1.30 |

Over the whole mesh at 300 K, with the branches numbered by frequency and the means weighted by heat capacity:

| Branch | Mean THz | Heat capacity (kJ/(m³ K)) | Mean speed (km/s) | Mean width (THz) | Particle conductivity (mW/(m K)) |
| --- | --- | --- | --- | --- | --- |
| 1 | 1.23 | 51.1 | 1.344 | 0.0294 | 340.8 |
| 2 | 1.40 | 51.0 | 1.283 | 0.0293 | 340.8 |
| 3 | 1.68 | 50.9 | 1.151 | 0.0279 | 356.4 |
| 4 | 1.81 | 50.9 | 0.883 | 0.0278 | 117.8 |
| 5 | 1.96 | 50.9 | 0.839 | 0.0311 | 113.7 |
| 6 | 2.10 | 50.8 | 0.553 | 0.0319 | 42.8 |
| 7 | 2.20 | 50.8 | 0.539 | 0.0290 | 36.2 |
| 8 | 2.31 | 50.7 | 0.503 | 0.0265 | 43.7 |
| 9 | 2.43 | 50.7 | 0.548 | 0.0254 | 44.0 |
| 10 | 2.55 | 50.6 | 0.536 | 0.0274 | 41.8 |
| 11 | 2.69 | 50.5 | 0.403 | 0.0286 | 21.5 |
| 12 | 2.77 | 50.5 | 0.442 | 0.0334 | 20.4 |
| 13 | 2.94 | 50.4 | 0.517 | 0.0374 | 23.0 |
| 14 | 3.05 | 50.3 | 0.500 | 0.0396 | 23.2 |
| 15 | 3.31 | 50.1 | 0.572 | 0.0460 | 24.7 |
| 16 | 3.40 | 50.1 | 0.599 | 0.0447 | 25.9 |
| 17 | 3.58 | 49.9 | 0.520 | 0.0473 | 27.7 |
| 18 | 3.66 | 49.9 | 0.482 | 0.0509 | 15.2 |
| 19 | 3.79 | 49.8 | 0.519 | 0.0484 | 18.7 |
| 20 | 3.88 | 49.7 | 0.504 | 0.0548 | 17.3 |
| 21 | 3.99 | 49.6 | 0.492 | 0.0537 | 15.4 |
| 22 | 4.09 | 49.5 | 0.481 | 0.0540 | 15.5 |
| 23 | 4.19 | 49.4 | 0.463 | 0.0529 | 15.2 |
| 24 | 4.30 | 49.3 | 0.494 | 0.0539 | 16.1 |
| 25 | 4.49 | 49.1 | 0.486 | 0.0553 | 17.0 |
| 26 | 4.64 | 49.0 | 0.597 | 0.0659 | 22.0 |
| 27 | 4.81 | 48.8 | 0.617 | 0.0607 | 22.0 |
| 28 | 5.08 | 48.6 | 0.354 | 0.0662 | 6.2 |
| 29 | 5.22 | 48.4 | 0.332 | 0.0742 | 4.6 |
| 30 | 5.38 | 48.2 | 0.444 | 0.0937 | 6.4 |

The heat capacity comes to 1.50 MJ/(m³ K), and the last column to 1.84 W/(m K). The mean mode moves at 0.60 km/s and has a width of 0.045 THz, against a mean spacing between branches of 5.73/30 = 0.19 THz. Weighted by the particle conductivity, the median speed is 1.63 km/s, the median lifetime 7.3 ps and the median mean free path 11 nm.

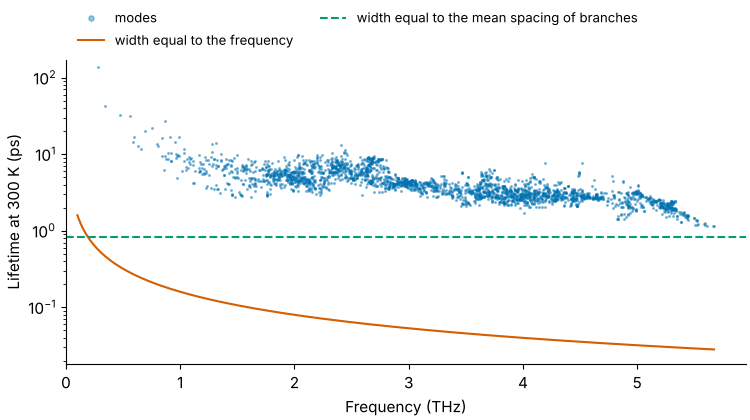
The lifetimes at 300 K of 2,500 modes of S1, picked at random from the mesh's distinct wave vectors. Modes below the dashed line overlap their neighbours, as do some above it where branches crowd. Below the solid line a mode would hardly oscillate, and none of those drawn lies there.

### The conductivity

Conductivities are in W/(m K). x, y and z are the Cartesian axes in which the conventional cell's unit vectors are a = (1.000, 0.000, 0.000), b = (0.000, 1.000, 0.000), c = (0.000, 0.000, 1.000).

| T (K) | xx | yy | zz | yz | xz | xy | Mean as particles | Mean between branches | Mean in total | Width ÷ frequency, capped at 100%, mean by heat capacity |
| --- | --- | --- | --- | --- | --- | --- | --- | --- | --- | --- |
| 50 | 13.459 | 8.408 | 19.233 | −0.028 | −0.101 | 0.143 | 13.676 | 0.024 | 13.700 | 0.2% |
| 100 | 6.030 | 3.333 | 8.070 | −0.009 | −0.037 | 0.050 | 5.744 | 0.067 | 5.811 | 0.4% |
| 150 | 4.036 | 2.145 | 5.270 | −0.005 | −0.023 | 0.031 | 3.725 | 0.092 | 3.817 | 0.7% |
| 200 | 3.069 | 1.605 | 3.957 | −0.004 | −0.016 | 0.023 | 2.770 | 0.108 | 2.877 | 0.9% |
| 300 | 2.112 | 1.094 | 2.681 | −0.003 | −0.010 | 0.015 | 1.836 | 0.127 | 1.963 | 1.4% |
| 400 | 1.636 | 0.849 | 2.054 | −0.002 | −0.007 | 0.012 | 1.374 | 0.139 | 1.513 | 1.9% |
| 500 | 1.351 | 0.706 | 1.681 | −0.002 | −0.006 | 0.010 | 1.098 | 0.148 | 1.246 | 2.3% |
| 600 | 1.162 | 0.613 | 1.433 | −0.001 | −0.005 | 0.008 | 0.915 | 0.155 | 1.070 | 2.8% |
| 750 | 0.974 | 0.522 | 1.186 | −0.001 | −0.004 | 0.007 | 0.732 | 0.163 | 0.894 | 3.5% |
| 900 | 0.849 | 0.463 | 1.022 | −0.001 | −0.003 | 0.006 | 0.610 | 0.169 | 0.778 | 4.2% |

At 300 K the principal values are 1.09, 2.11 and 2.68, and the terms between branches give 6% of the mean. From 300 to 600 K the mean goes as T to the power −0.88, where particles with a classical heat capacity would give −1. The value at 50 K hangs on few modes, and is the least sure.

With the heat capacity C, the mean conductivity gives the diffusivity κ/C, which sets how fast a change of temperature spreads, and the effusivity √(κC), which sets how much heat a surface takes up.

| T (K) | κ (W/(m K)) | C (MJ/(m³ K)) | Diffusivity (mm²/s) | Effusivity (W √s/(m² K)) |
| --- | --- | --- | --- | --- |
| 100 | 5.81 | 1.24 | 4.70 | 2680 |
| 300 | 1.96 | 1.50 | 1.31 | 1720 |
| 600 | 1.07 | 1.53 | 0.700 | 1280 |

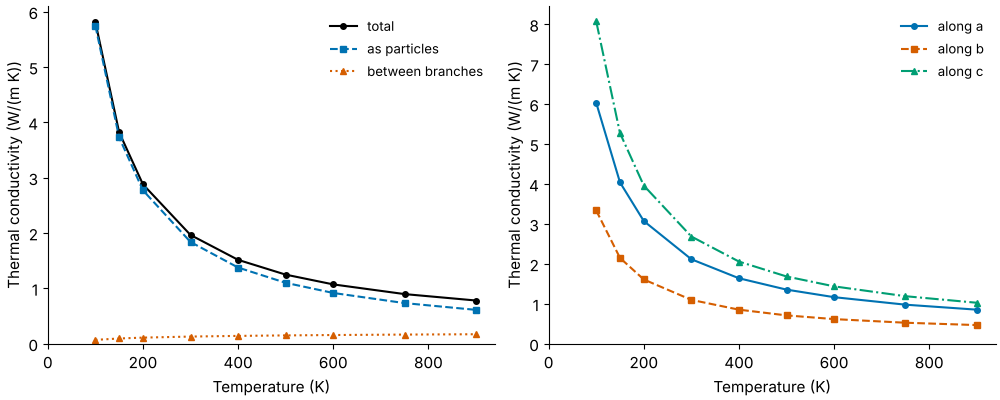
The lattice's thermal conductivity of S1, from the first run (on a mesh, with Lorentzian lines), as the mean over directions with its two parts (left), and in total along the conventional cell's axes (right).

### Which phonons carry it

| Frequency (THz) | Particle conductivity at 300 K (mW/(m K)) |
| --- | --- |
| 0.00 to 0.29 | 28.1 |
| 0.29 to 0.57 | 166.3 |
| 0.57 to 0.86 | 207.5 |
| 0.86 to 1.15 | 220.8 |
| 1.15 to 1.44 | 248.4 |
| 1.44 to 1.72 | 210.2 |
| 1.72 to 2.01 | 175.3 |
| 2.01 to 2.30 | 113.4 |
| 2.30 to 2.58 | 95.5 |
| 2.58 to 2.87 | 55.4 |
| 2.87 to 3.16 | 46.8 |
| 3.16 to 3.45 | 43.1 |
| 3.45 to 3.73 | 50.7 |
| 3.73 to 4.02 | 45.6 |
| 4.02 to 4.31 | 41.5 |
| 4.31 to 4.59 | 33.4 |
| 4.59 to 4.88 | 29.2 |
| 4.88 to 5.17 | 14.3 |
| 5.17 to 5.46 | 7.5 |
| 5.46 to 5.74 | 2.6 |

| Mean free path up to (nm) | Share of the particle conductivity |
| --- | --- |
| 0.96 | 0.9% |
| 1.9 | 6.1% |
| 3.9 | 20.2% |
| 7.7 | 37.0% |
| 15 | 59.7% |
| 31 | 73.4% |
| 62 | 86.0% |
| 124 | 93.7% |
| 247 | 98.9% |

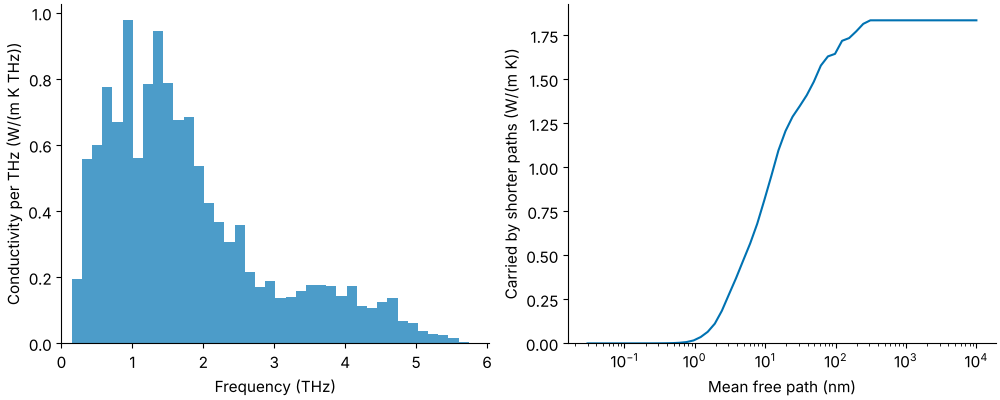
Which phonons of S1 carry the particle part of the conductivity at 300 K, by frequency (left) and accumulated over mean free path (right). Half of it comes from under 1.5 THz, and half from paths shorter than 11 nm.

Walls a distance L apart add a rate of about v/L to each mode. This is the mean conductivity with them, taking the terms between branches as unchanged, beside that of an isotopically pure crystal.

| T (K) | Large crystal | L = 10 nm | L = 30 nm | L = 100 nm | L = 1,000 nm | No isotopes |
| --- | --- | --- | --- | --- | --- | --- |
| 100 | 5.81 | 1.41 | 2.44 | 3.69 | 5.30 | 5.81 |
| 300 | 1.96 | 0.970 | 1.33 | 1.64 | 1.91 | 1.96 |
| 600 | 1.07 | 0.694 | 0.852 | 0.970 | 1.06 | 1.07 |

### Convergence

At 300 K, as means over directions in W/(m K):

| Run | Wave vectors | Range of the constants (Å) | As particles | Between branches | Total |
| --- | --- | --- | --- | --- | --- |
| Main | 990 | 6.71 | 1.836 | 0.127 | 1.963 |
| Coarser mesh | 352 | 6.71 | 1.712 | 0.179 | 1.891 |
| Coarser mesh and shorter range | 352 | 5.50 | 1.860 | 0.179 | 2.038 |

The bar below also uses the test against r²SCAN+rVV10 that was made for the thermal expansion, in which the potential's harmonic forces were 1.04 times DFT's, and its anharmonic ones 0.87 times.

The runs' differences give an error bar on the mean at 300 K. Where the finer mesh gives more, what a mesh misses is taken to go as its spacing. The particle part goes as the harmonic constants to the power 3.5, over the square of the cubic ones, and the coherence roughly as the root of the harmonic ones. Scaling each set to match DFT's forces gives the last two rows.

| Source | Arithmetic | Change (W/(m K)) |
| --- | --- | --- |
| Mesh, carried on to an endless one | (1.963 − 1.891)/(∛(990/352) − 1) | 0.175 |
| Range of the constants | 2.038 − 1.891 | 0.147 |
| The potential against DFT, in the particle part | 1.836 × (0.87²/1.04^3.5 − 1) | −0.625 |
| The potential against DFT, in the coherence | 0.127 × (1/√1.04 − 1) | −0.002 |

The root of the sum of their squares is 0.665 W/(m K).

A finite mesh misses the longest sound waves, and relaxation times treat collisions that keep the crystal momentum as if they resisted the flow. Both tend to make the value too low, and leaving out four-phonon scattering and defects makes it too high.

## The polymorph's values

At 300 K the mean is 2.0 ± 0.7 W/(m K). That bar is the mean's alone, and covers the mesh and the range of the third-order constants, and the potential's difference from DFT. It doesn't cover the harmonic supercell's size, four-phonon scattering, the shift of frequencies with temperature or defects, which may matter more.

At 300 K S1 conducts 2.11, 1.09 and 2.68 W/(m K) along its conventional axes a, b and c. Half of its particle part comes from mean free paths under 11 nm, and grains of 30 nm would bring the mean down to 1.33 W/(m K).

A screw axis or glide plane pairs bands on the zone's faces. Where the mesh has points there, their heat can be counted as coherence, so that share may be too high and the particle part too low. The total is hardly affected, but the figures for grains and free paths rest on the particle part. This is the lattice's part alone. If it is a metal, as in the DFT that relaxed it, the electrons carry heat too and scatter the phonons, and both are left out. As relaxed in the potential, S1 has only the symmetry P1 within the tolerance used, so tensors' entries that DFT's Cmcm forbids, and small differences between its equal sites, shouldn't be trusted. This potential isn't exactly invariant under rotation, so that need not be a real distortion. The values are for a perfect crystal, and assume that the phase survives at each temperature.


